# Isotope shifts of the vibrations: Mn2NiHgO6, polymorph S2

The nominal charges in Mn2NiHgO6 are Mn +4, Ni +2, Hg +2 and O -2.

The modes are from r²SCAN+rVV10 with a Hubbard U of 5.79 eV on Mn and 5.65 eV on Ni, in our DFT code. The log of the vibrations tells of the spins and the U.

Changing an isotope changes the masses and leaves the force constants alone, so the shifts show which atoms each line belongs to. The dynamical matrix was built again from the force constants that were calculated for the vibrations at Γ, with each of the elements below in turn given another mass, and modes were paired by the overlap of their eigenvectors. A star marks a pair whose squared overlap is under 0.7, where the new mass mixes neighbouring modes and the shift means little. The masses are physical constants.

| Element | Usual mass (amu) | Substituted mass (amu) |
| --- | --- | --- |
| O | 15.999 | 17.999 |
| Ni | 58.693 | 61.928 |

| cm⁻¹ | Symmetry | O's share (%), and shift with ¹⁸O (cm⁻¹) | Ni's share (%), and shift with ⁶²Ni (cm⁻¹) |
| --- | --- | --- | --- |
| 27.3 | Eu | 28, -0.46 | 19, -0.14 |
| 47.7 | Eg | 10, -0.30 | 1, -0.01 |
| 58.1 | A1u | 5, -0.19 | 1, -0.01 |
| 59.1 | A1g | 4, -0.13 | 0, 0.00 |
| 71.6 | Eg | 16, -0.74 | 1, -0.02 |
| 82.5 | A2g | 7, -0.37 | 0, 0.00 |
| 90.3 | Eu | 14, -0.77 | 20, -0.50 |
| 105.9 | A1u | 31, -1.98 | 30, -0.87 |
| 106.6 | Eu | 8, -0.51 | 14, -0.40 |
| 123.8 | A2u | 23, -1.74 | 8, -0.27 |
| 128.7 | Eg | 26, -2.03 | 6, -0.21 |
| 134.3 | Eg | 25, -2.02 | 6, -0.23 |
| 182.5 | A2g | 23, -2.81 | 52, -2.72 |
| 183.1 | A1g | 24, -2.94 | 51, -2.72 |
| 195.9 | Eu | 29, -3.61 | 47, -2.47 |
| 200.5 | Eu | 27, -3.45 | 46, -2.48 |
| 206.4 | A1g | 25, -2.94 | 35, -1.75 |
| 207.6 | A2g | 25, -2.93 | 35, -1.75 |
| 233.6 | A2u | 22, -3.19 | 42, -2.75 |
| 237.6 | Eg | 27, -4.90 | 70, -4.59 |
| 238.8 | Eg | 25, -4.68 | 71, -4.66 |
| 249.7 | A1u | 15, -2.48 | 16, -1.11 |
| 270.6 | Eg | 69, -9.74 | 19, -1.19 |
| 271.4 | Eg | 70, -9.85 | 19, -1.16 |
| 273.3 | A2u | 24, -4.05 | 23, -1.58 |
| 275.5 | A2g | 11, -1.93 | 10, -0.66 |
| 277.5 | A1g | 11, -1.89 | 10, -0.66 |
| 280.1 | Eu | 75, -11.87 | 13, -0.94 |
| 281.6 | Eu | 72, -11.55 | 14, -1.00 |
| 285.2 | A1u | 41, -7.39 | 34, -2.55 |
| 333.0 | Eg | 96, -18.25 | 0, 0.00 |
| 340.6 | Eg | 92, -18.11 | 0, 0.00 |
| 344.6 | Eu | 94, -18.59 | 2, -0.17 |
| 344.6 | A1g | 80, -15.84 | 1, -0.05 |
| 347.3 | A2g | 79, -15.70 | 1, -0.05 |
| 351.1 | Eu | 93, -18.77 | 1, -0.13 |
| 355.5 | A2u | 71, -14.77 | 12, -1.05 |
| 356.9 | A1u | 59, -12.51 | 16, -1.46 |
| 366.8 | A2u | 91, -18.48 | 0, 0.00 |
| 367.9 | A1u | 92, -18.19 | 0, -0.01 |
| 370.2 | Eg | 22, -5.11 | 2, -0.16 |
| 370.6 | Eu | 22, -5.01 | 1, -0.06 |
| 372.1 | Eu | 21, -4.71 | 1, -0.06 |
| 372.6 | Eg | 22, -5.11 | 2, -0.18 |
| 376.9 | A2g | 96, -20.52 | 2, -0.19 |
| 377.8 | A1g | 96, -20.61 | 2, -0.18 |
| 457.9 | Eg | 92, -23.55 | 0, -0.04 |
| 459.3 | Eg | 91, -23.48 | 0, -0.04 |
| 459.8 | Eu | 92, -23.78 | 1, -0.17 |
| 461.5 | Eu | 91, -23.74 | 1, -0.17 |
| 474.1 | A2u | 95, -25.81 | 0, -0.03 |
| 476.9 | A1u | 97, -26.55 | 1, -0.08 |
| 482.3 | A1g | 99, -27.23 | 0, -0.01 |
| 482.6 | A2g | 99, -27.21 | 0, -0.01 |
| 495.8 | Eg | 73, -20.95 | 0, -0.02 |
| 497.6 | Eu | 74, -21.22 | 1, -0.08 |
| 507.1 | Eg | 76, -22.75 | 0, -0.03 |
| 509.1 | Eu | 79, -24.88* | 0, -0.01 |
| 515.3 | Eu | 90, -24.71* | 2, -0.21 |
| 520.7 | Eg | 90, -25.48 | 1, -0.11 |
| 526.6 | Eu | 92, -27.03 | 3, -0.35 |
| 536.5 | Eg | 94, -28.26 | 1, -0.14 |
| 536.8 | A2u | 86, -26.52 | 0, 0.00 |
| 540.1 | A1g | 92, -28.19 | 0, -0.02 |
| 541.2 | A1u | 91, -27.98 | 0, -0.01 |
| 541.2 | A2g | 92, -28.36 | 0, -0.02 |
| 567.7 | A2u | 84, -28.33 | 1, -0.10 |
| 571.3 | Eu | 90, -28.85 | 1, -0.16 |
| 576.9 | A1u | 96, -31.64 | 2, -0.37 |
| 580.1 | A2g | 98, -32.59 | 0, -0.07 |
| 582.5 | Eg | 93, -30.57 | 1, -0.09 |
| 582.7 | A2u | 84, -26.15 | 1, -0.20 |
| 583.1 | A1g | 98, -32.74 | 1, -0.09 |
| 591.1 | Eu | 90, -30.22 | 0, -0.06 |
| 597.8 | Eg | 92, -31.19 | 0, -0.05 |
| 624.4 | A2g | 70, -24.64 | 0, -0.06 |
| 629.1 | A1u | 73, -25.75 | 0, -0.02 |
| 633.5 | A1g | 72, -25.50 | 0, -0.04 |

For a small change of mass, or a mode that the element dominates, and unless the mode mixes with a near one of its own symmetry, a shift is close to ω[√(1 − s(1 − m/m′)) − 1], where m and m′ are the two masses and s is the element's share of the kinetic energy. That is exact for a diatomic molecule, and for any mode to first order in the change of mass. For the mode at 583 cm⁻¹ (A1g) with ¹⁸O that is 583.1 × [√(1 − 0.982 × 0.1111) − 1] = -32.73 cm⁻¹, against -32.74 from the whole matrix. The shifts are harmonic, and leave out the change of volume and the disorder of a mixture of isotopes.

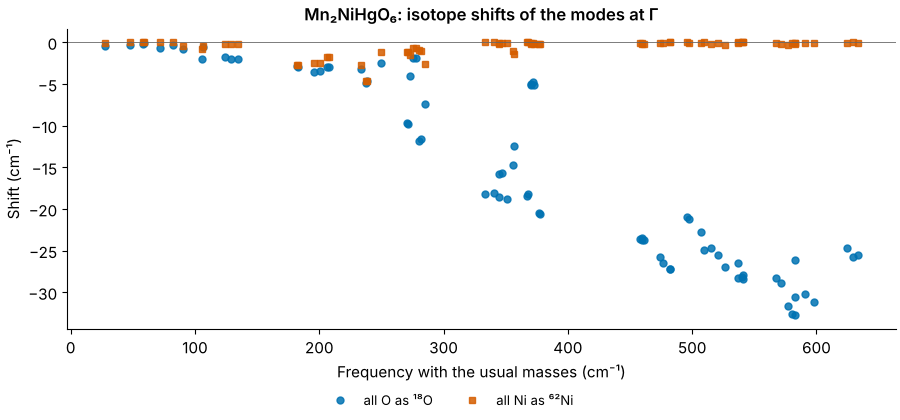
How far each real mode at Γ of polymorph S2 of Mn2NiHgO6 moves when all atoms of one element are given another isotope's mass.
